# Growing a film: the amorphous limit and substrates: TaTlRuO5, polymorph S9

The nominal charges in TaTlRuO5 are Ta +5, Tl +1, Ru +4 and O -2.

Five copies of S1, of 96 atoms each, were melted in the learned potential at 3200 K, which is superheated and no melting point, and held there for 8 ps. Each liquid was relaxed as it stood, and also cooled from 2400 to 640 K at 55 K/ps and then relaxed.

To melt it, the crystal was expanded and heated in steps. The slowest element's mean square displacement in each step, as the median of the five, and then in each held liquid over its second half:
```
1200 K  0.08 Å²
1600 K  0.13 Å²
2000 K  0.80 Å²
2500 K  3.40 Å²
3200 K  8.70 Å²
in the liquids: 14.5 9.2 15.0 14.5 9.0 Å²
```

Energies in meV/atom at 0 K. Strongest Bragg peak (S1 has 0.98; above 0.5 not counted as a glass). Share of the nominal anions bonded to another one.
```
melt  quench   E - E(S1)  V/V(S1)  Bragg peak  paired anions
   1  at once     +224.8     1.19        0.15           0.00
   2  at once     +206.5     1.02        0.15           0.00
   3  at once     +227.6     1.07        0.17           0.00
   4  at once     +213.0     1.06        0.14           0.00
   5  at once     +201.2     1.07        0.14           0.00
   1  cooled      +132.2     1.04        0.19           0.00
   2  cooled      +154.6     1.15        0.14           0.00
   3  cooled      +143.8     1.03        0.16           0.00
   4  cooled      +131.8     1.06        0.22           0.00
   5  cooled      +170.7     1.15        0.17           0.00
at once: 5 glasses, lowest +201.2, mean +214.6, standard deviation 11.4
cooled: 5 glasses, lowest +131.8, mean +146.6, standard deviation 16.4
```

The samples are small and were cooled in picoseconds, so a real amorphous film would lie lower, and the limit is an upper bound. The standard deviation is between melts, and leaves out the error of the potential. Only lattices were compared, with nothing calculated of the interface or of reactions at it. Matches in large cells often arise by chance. The potential's own check rates its energies of these glasses as unusually uncertain.

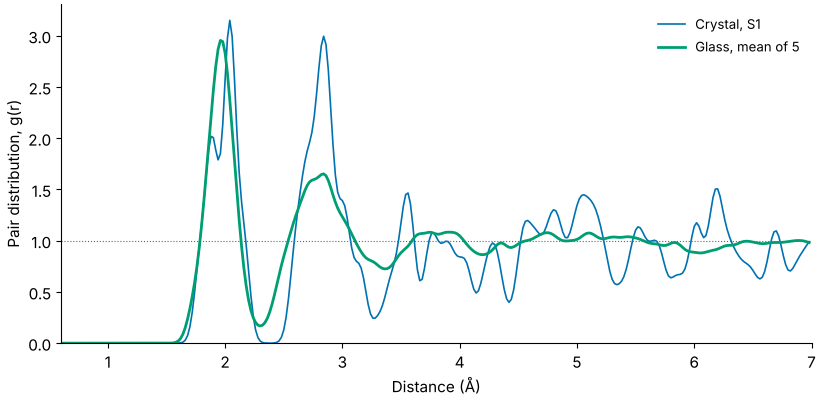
The pair distribution of all atoms in S1 and in the cooled glasses, broadened by 0.05 Å.

Each close polymorph's matches follow. Planes are indexed in the conventional cell on the first line, and a positive strain stretches the film.

```
S9: Pnma, a b c 7.219 3.192 16.511, angles 90.0 90.0 90.0, from DFT
substrate  face        film plane  cells, film:substrate  area (Å²)  film's strains (%)
ZnO        (0 0 0 1)   (1 0 0)                       1:6       54.2  +1.68 +1.23
AlN        (0 0 0 1)   (1 0 0)                       1:6       50.0  -2.40 -2.82
MgF2       (0 0 1)     (1 0 0)                       2:5      105.6  +1.81 -1.61
TiO2       (0 0 1)     (1 0 0)                       2:5      105.0  +1.53 -1.87
CdTe       (0 0 1)     (1 0 0)                       2:5      106.4  +2.20 -1.23
KBr        (0 0 1)     (1 0 0)                       2:5      106.8  +2.41 -1.02
substrates that match: 6 of 29
```

```
S1: P-1, a b c 6.025 6.182 7.208, angles 70.3 66.6 75.4, from DFT, at this ordering's positions with shared sites taken as one
substrate  face        film plane  cells, film:substrate  area (Å²)  film's strains (%)
MgF2       (1 1 0)     (0 1 0)                       1:2       39.4  +1.04 -2.21
MgO        (1 1 1)     (0 1 1)                       1:6       45.5  +1.18 -2.29
Pt         (1 1 1)     (0 1 0)                      2:12       80.2  +0.50 +0.12
AlN        (0 0 0 1)   (1 0 0)                      2:10       83.3  +0.71 -1.43
SiC        (0 0 0 1)   (1 0 0)                      2:10       81.8  -0.19 -2.30
BaF2       (1 1 0)     (0 1 0)                       2:3       80.6  +2.69 -1.47
substrates that match: 6 of 29
```

```
F3: P-1, a b c 7.526 7.559 8.996, angles 71.0 77.6 73.3, from DFT, at this ordering's positions with shared sites taken as one
substrate  face        film plane  cells, film:substrate  area (Å²)  film's strains (%)
Au         (1 1 1)     (1 0 1)                      1:11       80.2  +2.32 -0.22
MgO        (0 0 1)     (0 0 1)                      2:12      105.2  -1.35 -2.20
substrates that match: 2 of 29
```

Those substrates' conventional cells, in Å, as relaxed in r²SCAN+rVV10:
```
ZnO      P6_3mc    3.231 3.231 5.201
AlN      P6_3mc    3.101 3.101 4.969
MgF2     P4_2/mnm  4.595 4.595 3.030
TiO2     P4_2/mnm  4.583 4.583 2.951
CdTe     F-43m     6.523 6.523 6.523
KBr      Fm-3m     6.537 6.537 6.537
MgO      Fm-3m     4.187 4.187 4.187
Pt       Fm-3m     3.929 3.929 3.929
SiC      P6_3mc    3.074 3.074 10.063
BaF2     Fm-3m     6.166 6.166 6.166
Au       Fm-3m     4.103 4.103 4.103
```
